# The orderings of Mg2SbP3O12 on framework F1

The nominal charges in Mg2SbP3O12 are Mg +2, Sb +5, P +5 and O -2. This lists ways in which its elements can be arranged on one framework, each relaxed, atoms and cell together. These energies come from a learned interatomic potential, not from DFT, and are for static structures at zero pressure.

Framework F1 was taken from state S1. In its cell of 36 atoms, Mg and Sb share sites, which gives 15 arrangements. With the shared sites taken as alike it has space group Cmcm, and 12 symmetry operations map the cell on itself. Symmetry leaves 3 distinct ones, and all were relaxed.

The mean cell, in Å and degrees: a 7.816, b 7.935, c 8.264, α 114.4, β 89.9, γ 119.7
Its other atoms, in fractional coordinates:
P 0.933 0.167 0.417
P 0.402 0.502 0.250
P 0.265 0.832 0.083
P 0.733 0.165 0.917
P 0.601 0.503 0.749
P 0.066 0.831 0.584
O 0.131 0.328 0.579
O 0.971 0.008 0.254
O 0.200 0.334 0.087
O 0.361 0.660 0.410
O 0.896 0.302 0.351
O 0.436 0.366 0.316
O 0.762 0.034 0.481
O 0.569 0.631 0.182
O 0.467 0.999 0.245
O 0.305 0.672 0.923
O 0.535 0.005 0.756
O 0.696 0.326 0.081
O 0.230 0.966 0.017
O 0.771 0.032 0.983
O 0.097 0.702 0.151
O 0.905 0.300 0.852
O 0.801 0.664 0.909
O 0.637 0.339 0.586
O 0.865 0.669 0.424
O 0.030 0.996 0.747
O 0.563 0.634 0.682
O 0.103 0.701 0.652
O 0.431 0.368 0.815
O 0.235 0.965 0.518
The shared sites:
1 0.834 0.667 0.167
2 0.667 0.335 0.333
3 0.168 0.335 0.832
4 0.999 0.998 0.000
5 0.498 0.998 0.501
6 0.334 0.668 0.666

Each line gives the elements on the shared sites in that order, the space group before relaxing if it isn't P1, the number of arrangements that symmetry makes the same as this one, the relaxed volume in Å³/atom, and the energy in meV per atom above the lowest state of Mg2SbP3O12 that the search found. 

Sb Mg Sb Mg Mg Mg, P-1, ×6, 11.01, 0.0
Mg Sb Sb Mg Mg Mg, C2/c, ×3, 10.80, +4.8
Sb Sb Mg Mg Mg Mg, C2, ×6, 10.84, +35.5

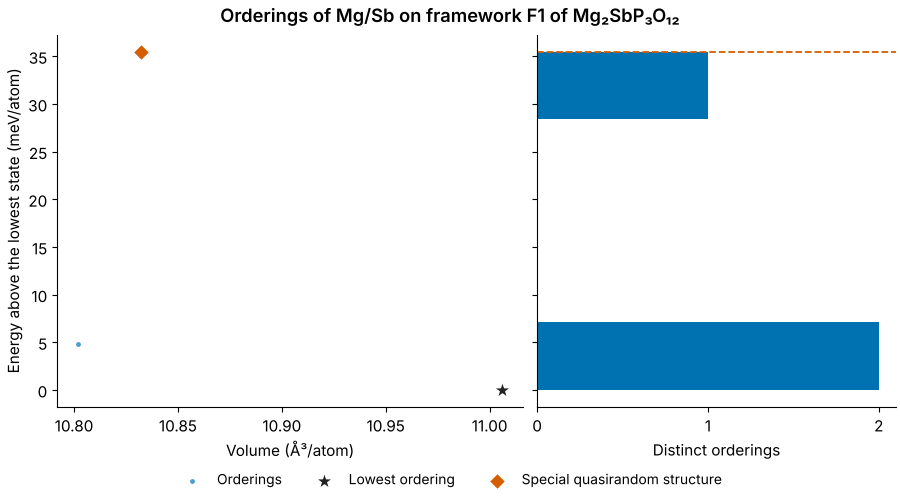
The 3 distinct orderings of Mg/Sb in the 36-atom cell of framework F1 lie from 0.0 to +35.5 meV/atom once relaxed. The special quasirandom structure lies at +35.5. The mean over all arrangements is +15.2.
